# The search for the structures of Ta4Se3O19

The nominal charges in Ta4Se3O19 are Ta +5, Se +6 and O -2. A search relaxed 31518 starts, in cells of up to 52 atoms, and found 3546 distinct states, numbered from the lowest. These energies come from a learned interatomic potential, not from DFT, and are for static structures at zero pressure. They are in meV per atom above the lowest state. A structure is given by its space group, its conventional cell in Å and degrees, and one atom of each site, with its Wyckoff position and fractional coordinates. Wave vectors and meshes refer to the primitive cell that was calculated, which isn't always the one printed. An atom's neighbours are those within 1.2 times the distance of its nearest, with each distance scaled by the two atoms' covalent radii, and any within the sum of those radii.

## The course of the search

Of the states, 1 lies within 5 meV/atom of the lowest, 4 within 10, 50 within 25, 418 within 50 and 2337 within 100. After the first search, 3 more lineages each began from starts of their own, and then all were merged. Before the merger the first search ended at +8.8 meV/atom, and the others at +17.1, +15.9 and 0.0. No start reached the lowest state directly: it came from changing or reordering another, so a lower state may well exist. Within 50 meV/atom of it, starts reached 418 states, 202 of them only once and 25 twice. By the Chao1 estimate about 781 more in that range were missed.

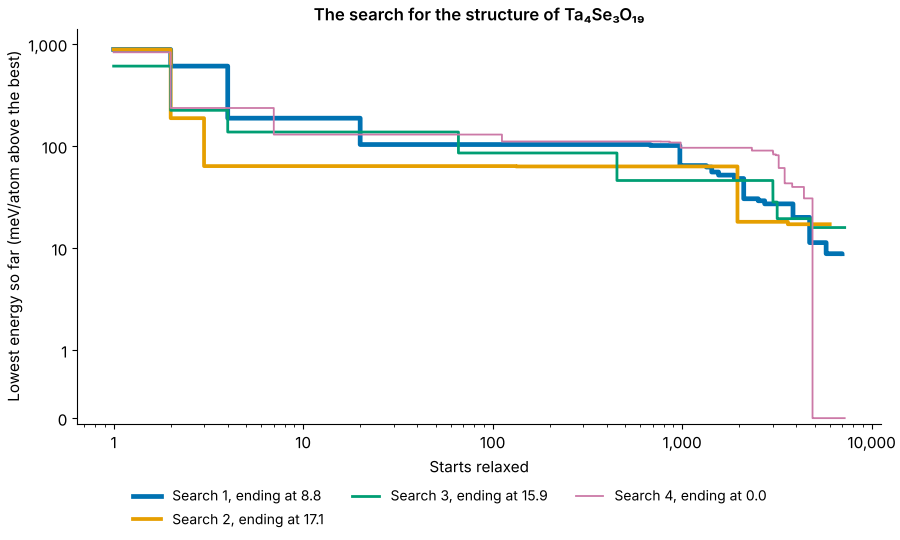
The lowest energy against the number of starts in 4 independent searches, which ended at 8.8, 17.1, 15.9 and 0.0 meV/atom above the lowest state. They were then merged, and 3,960 more starts, not shown, found nothing lower. The energy axis is linear up to 1 meV/atom and logarithmic above.

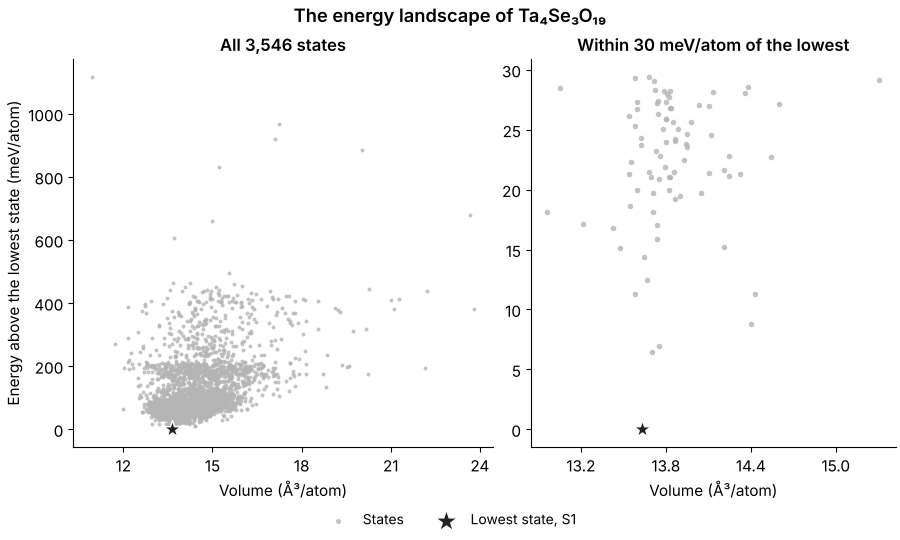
The energy and volume of the 3,546 states that the search relaxed fully, of which 82 lie within 30 meV/atom of the lowest. The lowest, S1, has space group P1 and 13.63 Å³/atom. Only the lower starts were followed to the end, so high states are under-counted.

## The low-lying structures

S1, with 26 atoms in the cell that was calculated:
P1; a 7.083, b 7.103, c 8.213, α 74.4, β 88.8, γ 63.7
Ta 0.700 0.435 0.140
Ta 0.131 0.898 0.090
Ta 0.920 0.621 0.432
Ta 0.777 0.839 0.806
Se 0.603 0.360 0.548
Se 0.224 0.067 0.665
Se 0.499 0.070 0.153
O 0.268 0.076 0.183
O 0.884 0.156 0.102
O 0.591 0.988 0.991
O 0.488 0.985 0.670
O 0.428 0.681 0.128
O 0.150 0.337 0.556
O 0.180 0.083 0.862
O 0.764 0.144 0.712
O 0.908 0.743 0.627
O 0.012 0.792 0.956
O 0.655 0.915 0.330
O 0.288 0.460 0.807
O 0.712 0.262 0.387
O 0.463 0.320 0.123
O 0.705 0.532 0.555
O 0.367 0.583 0.786
O 0.746 0.589 0.923
O 0.093 0.737 0.310
O 0.866 0.524 0.251
Ta has 6 O at 1.85–2.18 Å; Se has 3 or 4 O at 1.61–1.72 Å; O–O contacts of 1.21 Å.
Volume 13.63 Å³/atom. Energy 0.0 meV/atom.
By those neighbours, the Ta polyhedra share corners with one another and form a three-dimensional network; no two Se share an anion. All the bonds between cations and anions together form isolated groups and a three-dimensional network.

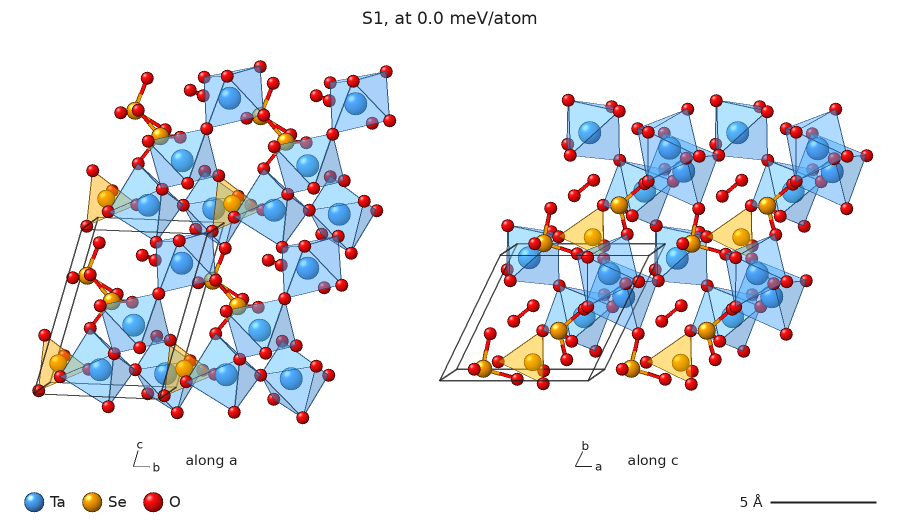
S1, at 0.0 meV/atom, seen along a (left) and along c (right), with its conventional cell outlined. Polyhedra are drawn round Ta and Se where four to nine neighbours enclose it.

S2, with 52 atoms in the cell that was calculated:
P1; a 7.145, b 9.692, c 10.745, α 77.2, β 83.7, γ 80.0
Ta 0.179 0.413 0.727
Ta 0.014 0.102 0.980
Ta 0.734 0.672 0.750
Ta 0.398 0.794 0.010
Ta 0.672 0.907 0.227
Ta 0.532 0.592 0.480
Ta 0.223 0.166 0.259
Ta 0.909 0.276 0.530
Se 0.080 0.584 0.973
Se 0.302 0.511 0.235
Se 0.632 0.318 0.834
Se 0.611 0.181 0.368
Se 0.018 0.931 0.730
Se 0.129 0.818 0.333
O 0.722 0.220 0.964
O 0.384 0.483 0.614
O 0.250 0.800 0.200
O 0.430 0.586 0.102
O 0.069 0.270 0.855
O 0.318 0.351 0.189
O 0.575 0.749 0.342
O 0.139 0.745 0.971
O 0.519 0.760 0.858
O 0.761 0.466 0.479
O 0.623 0.486 0.840
O 0.787 0.425 0.156
O 0.217 0.541 0.845
O 0.418 0.282 0.832
O 0.862 0.640 0.919
O 0.818 0.520 0.203
O 0.601 0.836 0.084
O 0.087 0.184 0.114
O 0.954 0.553 0.697
O 0.228 0.706 0.454
O 0.873 0.986 0.116
O 0.760 0.281 0.708
O 0.010 0.070 0.605
O 0.458 0.477 0.347
O 0.833 0.854 0.697
O 0.915 0.011 0.849
O 0.672 0.194 0.510
O 0.015 0.256 0.367
O 0.250 0.984 0.966
O 0.118 0.981 0.355
O 0.413 0.058 0.702
O 0.704 0.007 0.368
O 0.919 0.775 0.328
O 0.379 0.165 0.408
O 0.439 0.973 0.634
O 0.113 0.332 0.592
O 0.601 0.687 0.604
O 0.448 0.049 0.203
Ta has 6 O at 1.84–2.28 Å; Se has 3 or 4 O at 1.62–1.73 Å; O–O contacts of 1.21 Å.
Volume 13.70 Å³/atom. Energy +6.4 meV/atom.
By those neighbours, the Ta polyhedra share corners with one another and form a three-dimensional network; no two Se share an anion. All the bonds between cations and anions together form isolated groups and a three-dimensional network.

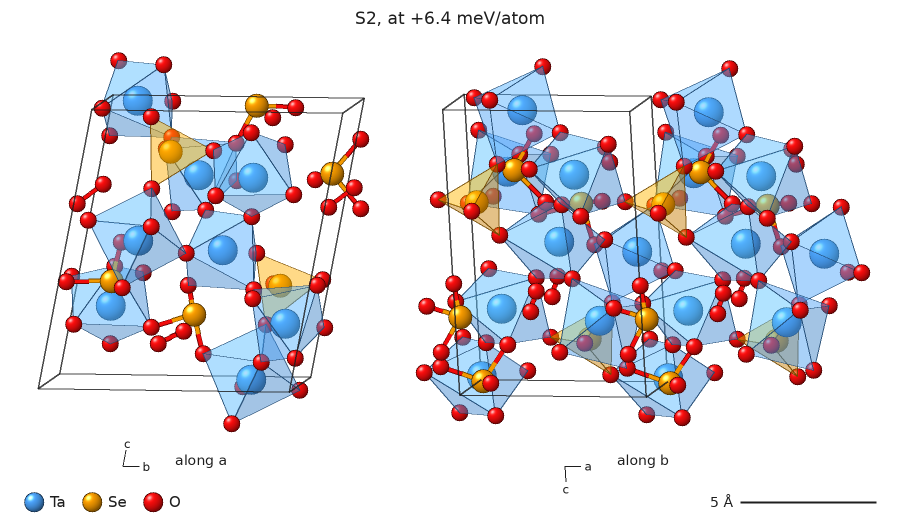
S2, at +6.4 meV/atom, seen along a (left) and along b (right), with its conventional cell outlined. Polyhedra are drawn round Ta and Se where four to nine neighbours enclose it.

S3, with 26 atoms in the cell that was calculated:
P1; a 7.140, b 7.220, c 8.209, α 87.9, β 73.9, γ 62.2
Ta 0.590 0.295 0.851
Ta 0.131 0.862 0.905
Ta 0.404 0.077 0.565
Ta 0.192 0.202 0.183
Se 0.668 0.379 0.433
Se 0.818 0.711 0.245
Se 0.946 0.499 0.838
O 0.931 0.731 0.823
O 0.870 0.108 0.888
O 0.041 0.397 0.996
O 0.015 0.498 0.305
O 0.339 0.566 0.861
O 0.697 0.850 0.443
O 0.963 0.827 0.142
O 0.892 0.207 0.278
O 0.299 0.080 0.361
O 0.248 0.974 0.029
O 0.102 0.349 0.658
O 0.150 0.755 0.444
O 0.755 0.295 0.606
O 0.695 0.531 0.883
O 0.492 0.286 0.435
O 0.296 0.695 0.310
O 0.435 0.246 0.067
O 0.289 0.908 0.686
O 0.502 0.131 0.741
Ta has 6 O at 1.84–2.28 Å; Se has 3 or 4 O at 1.62–1.71 Å; O–O contacts of 1.21 Å.
Volume 13.75 Å³/atom. Energy +7.0 meV/atom.
By those neighbours, the Ta polyhedra share corners with one another and form a three-dimensional network; no two Se share an anion. All the bonds between cations and anions together form isolated groups and a three-dimensional network.

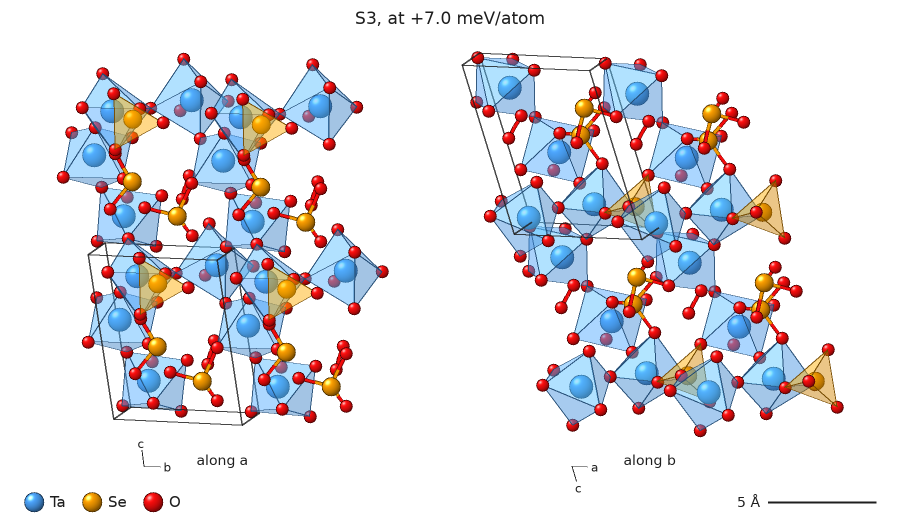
S3, at +7.0 meV/atom, seen along a (left) and along b (right), with its conventional cell outlined. Polyhedra are drawn round Ta and Se where four to nine neighbours enclose it.

S4, with 26 atoms in the cell that was calculated:
P1; a 6.887, b 8.000, c 8.139, α 62.2, β 71.1, γ 84.4
Ta 0.964 0.554 0.980
Ta 0.368 0.385 0.650
Ta 0.399 0.584 0.142
Ta 0.618 0.154 0.339
Se 0.396 0.044 0.090
Se 0.121 0.050 0.639
Se 0.671 0.687 0.658
O 0.691 0.620 0.078
O 0.314 0.534 0.408
O 0.746 0.905 0.489
O 0.571 0.256 0.508
O 0.609 0.578 0.552
O 0.444 0.328 0.203
O 0.858 0.296 0.143
O 0.188 0.485 0.800
O 0.340 0.986 0.532
O 0.989 0.184 0.507
O 0.469 0.681 0.833
O 0.579 0.004 0.192
O 0.172 0.066 0.213
O 0.492 0.229 0.872
O 0.999 0.851 0.816
O 0.175 0.163 0.752
O 0.861 0.585 0.734
O 0.124 0.569 0.117
O 0.391 0.869 0.039
Ta has 6 O at 1.83–2.23 Å; Se has 4 O at 1.58–1.69 Å.
Volume 14.40 Å³/atom. Energy +8.8 meV/atom.
By those neighbours, the Ta polyhedra share corners with one another and form sheets; no two Se share an anion. All the bonds between cations and anions together form a three-dimensional network.

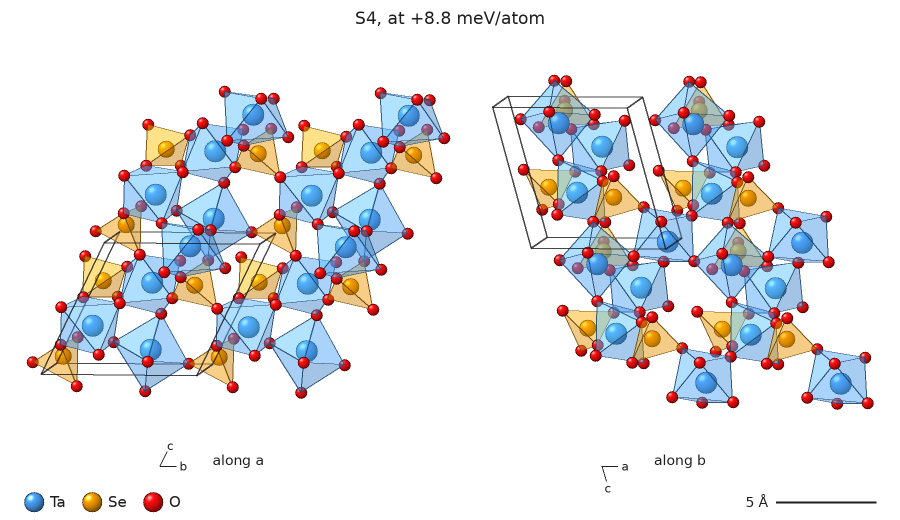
S4, at +8.8 meV/atom, seen along a (left) and along b (right), with its conventional cell outlined. Polyhedra are drawn round Ta and Se.

S5, with 52 atoms in the cell that was calculated:
P1; a 7.147, b 9.334, c 12.157, α 70.0, β 74.6, γ 70.2
Ta 0.941 0.870 0.277
Ta 0.356 0.617 0.479
Ta 0.533 0.909 0.537
Ta 0.437 0.982 0.831
Ta 0.524 0.363 0.779
Ta 0.906 0.094 0.989
Ta 0.087 0.402 0.025
Ta 0.887 0.486 0.319
Se 0.940 0.086 0.452
Se 0.397 0.307 0.371
Se 0.354 0.012 0.123
Se 0.482 0.574 0.966
Se 0.955 0.789 0.864
Se 0.890 0.546 0.608
O 0.280 0.204 0.116
O 0.793 0.011 0.149
O 0.494 0.993 0.995
O 0.735 0.862 0.815
O 0.163 0.739 0.379
O 0.386 0.118 0.451
O 0.341 0.396 0.477
O 0.814 0.281 0.423
O 0.420 0.942 0.692
O 0.163 0.077 0.878
O 0.713 0.705 0.627
O 0.084 0.170 0.633
O 0.961 0.060 0.317
O 0.450 0.916 0.239
O 0.747 0.014 0.537
O 0.964 0.094 0.687
O 0.520 0.170 0.758
O 0.369 0.798 0.521
O 0.722 0.863 0.396
O 0.098 0.571 0.620
O 0.477 0.487 0.628
O 0.912 0.515 0.482
O 0.175 0.360 0.325
O 0.702 0.218 0.906
O 0.917 0.609 0.947
O 0.918 0.880 0.968
O 0.380 0.772 0.935
O 0.916 0.439 0.180
O 0.600 0.582 0.372
O 0.156 0.954 0.125
O 0.561 0.669 0.144
O 0.506 0.553 0.832
O 0.833 0.398 0.716
O 0.269 0.517 0.042
O 0.417 0.618 0.191
O 0.958 0.680 0.246
O 0.939 0.276 0.019
O 0.268 0.379 0.879
Ta has 5 or 6 O at 1.82–2.23 Å, not counting any longer bonds; Se has 3 or 4 O at 1.58–1.72 Å; O–O contacts of 1.21 Å.
Volume 13.58 Å³/atom. Energy +11.3 meV/atom.
By those neighbours, the Ta polyhedra share corners with one another and form a three-dimensional network; no two Se share an anion. All the bonds between cations and anions together form isolated groups and a three-dimensional network.

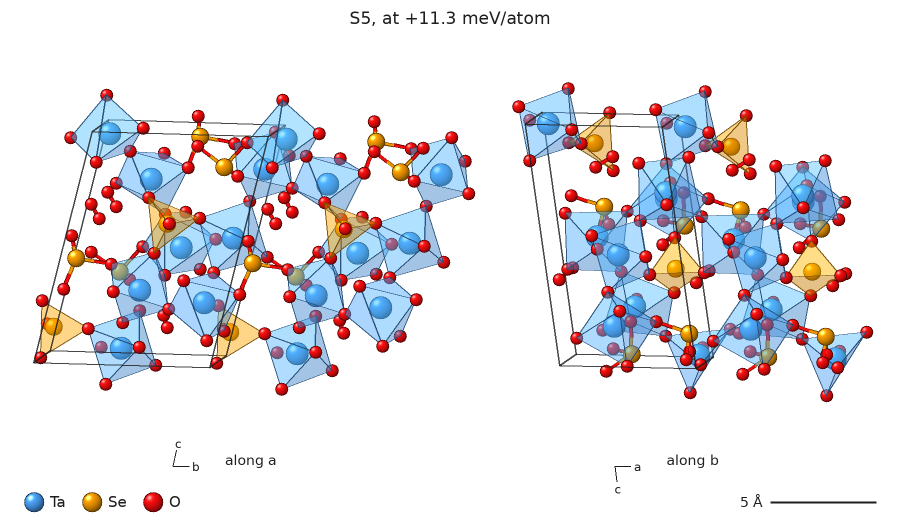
S5, at +11.3 meV/atom, seen along a (left) and along b (right), with its conventional cell outlined. Polyhedra are drawn round Ta and Se where four to nine neighbours enclose it.

S6, with 26 atoms in the cell that was calculated:
P1; a 6.947, b 7.911, c 8.003, α 63.7, β 72.2, γ 84.9
Ta 0.926 0.566 0.005
Ta 0.323 0.383 0.680
Ta 0.366 0.589 0.168
Ta 0.602 0.163 0.358
Se 0.530 0.036 0.007
Se 0.115 0.042 0.630
Se 0.627 0.694 0.687
O 0.663 0.637 0.103
O 0.274 0.527 0.437
O 0.719 0.903 0.515
O 0.541 0.258 0.537
O 0.553 0.583 0.584
O 0.431 0.339 0.218
O 0.837 0.308 0.172
O 0.139 0.479 0.829
O 0.338 0.988 0.520
O 0.996 0.164 0.479
O 0.432 0.706 0.856
O 0.616 0.028 0.178
O 0.345 0.870 0.115
O 0.414 0.235 0.927
O 0.019 0.835 0.799
O 0.149 0.156 0.753
O 0.804 0.575 0.774
O 0.097 0.584 0.138
O 0.700 0.020 0.832
Ta has 6 O at 1.82–2.23 Å; Se has 4 O at 1.58–1.68 Å.
Volume 14.43 Å³/atom. Energy +11.3 meV/atom.
By those neighbours, the Ta polyhedra share corners with one another and form sheets; no two Se share an anion. All the bonds between cations and anions together form a three-dimensional network.

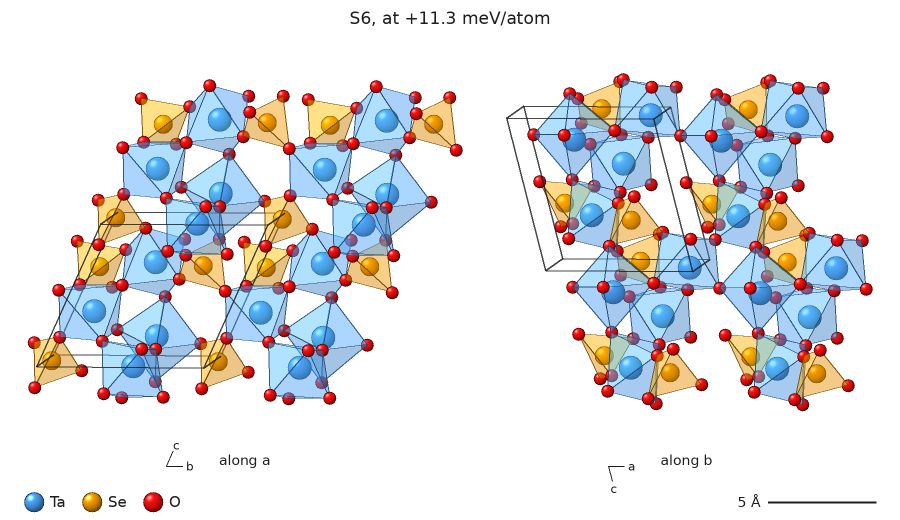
S6, at +11.3 meV/atom, seen along a (left) and along b (right), with its conventional cell outlined. Polyhedra are drawn round Ta and Se.

S7, with 52 atoms in the cell that was calculated:
P1; a 7.469, b 8.127, c 12.197, α 99.8, β 90.8, γ 102.7
Ta 0.111 0.141 0.433
Ta 0.599 0.079 0.483
Ta 0.143 0.439 0.224
Ta 0.969 0.819 0.182
Ta 0.628 0.153 0.932
Ta 0.111 0.095 0.978
Ta 0.647 0.434 0.723
Ta 0.453 0.811 0.701
Se 0.262 0.554 0.479
Se 0.063 0.669 0.856
Se 0.205 0.161 0.713
Se 0.621 0.566 0.008
Se 0.588 0.655 0.335
Se 0.708 0.168 0.216
O 0.090 0.199 0.825
O 0.348 0.106 0.474
O 0.806 0.009 0.204
O 0.741 0.684 0.238
O 0.847 0.096 0.442
O 0.902 0.559 0.750
O 0.034 0.870 0.864
O 0.244 0.716 0.579
O 0.080 0.632 0.168
O 0.583 0.947 0.596
O 0.861 0.351 0.226
O 0.897 0.783 0.608
O 0.135 0.383 0.524
O 0.060 0.112 0.606
O 0.121 0.584 0.377
O 0.886 0.761 0.508
O 0.071 0.928 0.323
O 0.665 0.301 0.582
O 0.161 0.264 0.313
O 0.586 0.183 0.325
O 0.859 0.114 0.977
O 0.298 0.001 0.721
O 0.258 0.680 0.790
O 0.368 0.138 0.944
O 0.409 0.541 0.243
O 0.526 0.843 0.368
O 0.811 0.728 0.034
O 0.560 0.624 0.667
O 0.112 0.962 0.090
O 0.360 0.334 0.706
O 0.416 0.825 0.133
O 0.722 0.400 0.008
O 0.569 0.145 0.108
O 0.587 0.565 0.871
O 0.393 0.803 0.033
O 0.579 0.930 0.835
O 0.164 0.310 0.084
O 0.662 0.256 0.802
Ta has 6 O at 1.86–2.24 Å; Se has 3 or 4 O at 1.61–1.74 Å; O–O contacts of 1.20–1.21 Å.
Volume 13.67 Å³/atom. Energy +12.5 meV/atom.
By those neighbours, the Ta polyhedra share corners with one another and form a three-dimensional network; no two Se share an anion. All the bonds between cations and anions together form isolated groups and a three-dimensional network.

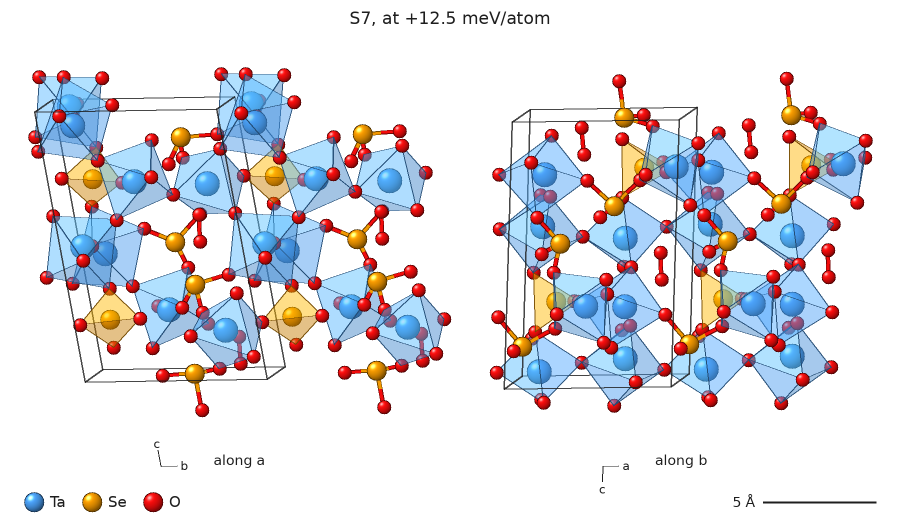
S7, at +12.5 meV/atom, seen along a (left) and along b (right), with its conventional cell outlined. Polyhedra are drawn round Ta and Se where four to nine neighbours enclose it.

S8, with 26 atoms in the cell that was calculated:
P1; a 6.553, b 7.449, c 8.161, α 93.8, β 100.7, γ 113.4
Ta 0.445 0.196 0.809
Ta 0.911 0.005 0.896
Ta 0.494 0.608 0.562
Ta 0.714 0.606 0.166
Se 0.115 0.807 0.503
Se 0.952 0.269 0.291
Se 0.203 0.531 0.894
O 0.386 0.607 0.080
O 0.197 0.002 0.894
O 0.978 0.559 0.906
O 0.930 0.487 0.260
O 0.667 0.103 0.829
O 0.197 0.368 0.436
O 0.025 0.213 0.112
O 0.997 0.843 0.311
O 0.609 0.585 0.369
O 0.783 0.804 0.017
O 0.144 0.296 0.819
O 0.445 0.998 0.203
O 0.251 0.049 0.583
O 0.326 0.657 0.753
O 0.347 0.776 0.464
O 0.439 0.132 0.291
O 0.569 0.362 0.024
O 0.764 0.832 0.680
O 0.540 0.419 0.689
Ta has 5 or 6 O at 1.83–2.31 Å (uncounted ones from 2.38); Se has 3 or 4 O at 1.59–1.72 Å; O–O contacts of 1.21 Å.
Volume 13.65 Å³/atom. Energy +14.4 meV/atom.
By those neighbours, the Ta polyhedra share corners with one another and form a three-dimensional network; no two Se share an anion. All the bonds between cations and anions together form isolated groups and a three-dimensional network.

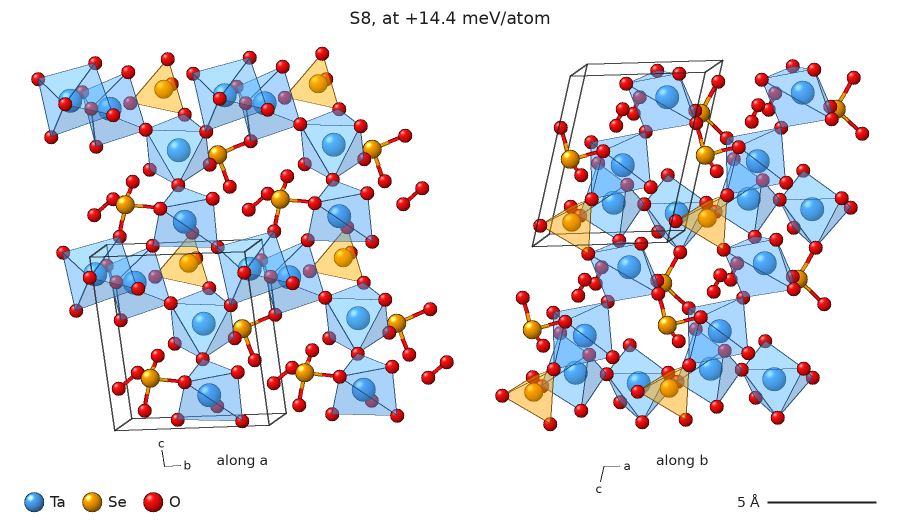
S8, at +14.4 meV/atom, seen along a (left) and along b (right), with its conventional cell outlined. Polyhedra are drawn round Ta and Se where four to nine neighbours enclose it.

S9, with 26 atoms in the cell that was calculated:
P1; a 6.938, b 7.225, c 8.290, α 93.8, β 104.0, γ 117.3
Ta 0.374 0.172 0.833
Ta 0.849 0.993 0.898
Ta 0.623 0.526 0.544
Ta 0.833 0.592 0.171
Se 0.379 0.959 0.463
Se 0.068 0.265 0.321
Se 0.105 0.633 0.857
O 0.326 0.621 0.853
O 0.095 0.175 0.815
O 0.981 0.516 0.995
O 0.919 0.392 0.290
O 0.633 0.075 0.864
O 0.328 0.490 0.409
O 0.072 0.200 0.124
O 0.151 0.842 0.287
O 0.743 0.632 0.362
O 0.786 0.775 0.033
O 0.913 0.520 0.666
O 0.476 0.777 0.193
O 0.243 0.959 0.607
O 0.160 0.883 0.908
O 0.492 0.212 0.429
O 0.578 0.964 0.189
O 0.550 0.343 0.052
O 0.717 0.785 0.682
O 0.497 0.381 0.718
Ta has 5 or 6 O at 1.82–2.18 Å, not counting any longer bonds; Se has 3 or 4 O at 1.58–1.71 Å; O–O contacts of 1.21 Å.
Volume 13.48 Å³/atom. Energy +15.2 meV/atom.
By those neighbours, the Ta polyhedra share corners with one another and form a three-dimensional network; no two Se share an anion. All the bonds between cations and anions together form isolated groups and a three-dimensional network.

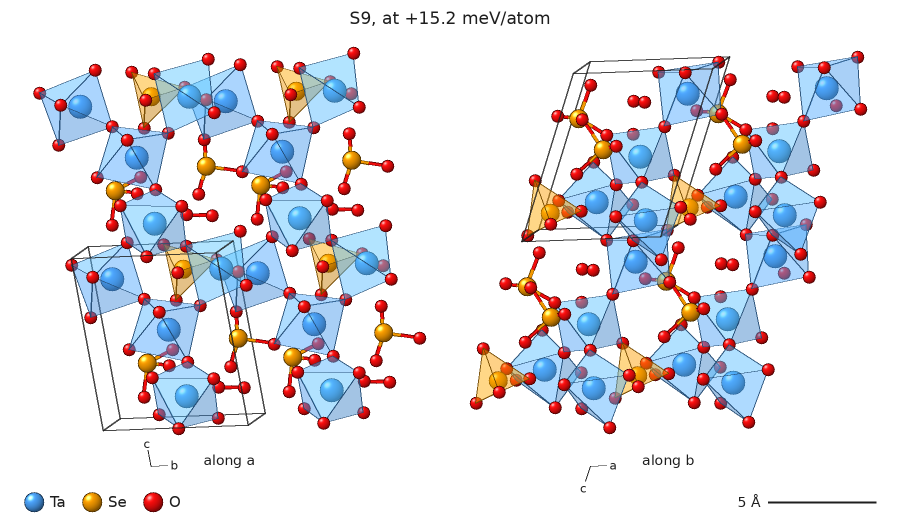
S9, at +15.2 meV/atom, seen along a (left) and along b (right), with its conventional cell outlined. Polyhedra are drawn round Ta and Se where four to nine neighbours enclose it.

S10, with 52 atoms in the cell that was calculated:
P1; a 7.456, b 9.944, c 9.977, α 92.5, β 90.2, γ 90.5
Ta 0.275 0.218 0.220
Ta 0.767 0.768 0.773
Ta 0.058 0.246 0.726
Ta 0.559 0.248 0.726
Ta 0.056 0.721 0.250
Ta 0.556 0.723 0.254
Ta 0.512 0.992 0.997
Ta 0.010 0.000 0.003
Se 0.151 0.460 0.462
Se 0.637 0.563 0.571
Se 0.311 0.515 0.030
Se 0.815 0.937 0.465
Se 0.309 0.025 0.518
Se 0.818 0.460 0.937
O 0.226 0.791 0.711
O 0.745 0.329 0.251
O 0.751 0.242 0.332
O 0.222 0.707 0.794
O 0.468 0.135 0.142
O 0.948 0.864 0.863
O 0.267 0.093 0.370
O 0.793 0.623 0.901
O 0.272 0.359 0.084
O 0.781 0.889 0.622
O 0.128 0.595 0.094
O 0.626 0.870 0.392
O 0.130 0.084 0.606
O 0.304 0.302 0.730
O 0.800 0.682 0.218
O 0.300 0.727 0.308
O 0.629 0.396 0.862
O 0.486 0.121 0.571
O 0.985 0.417 0.829
O 0.803 0.213 0.684
O 0.484 0.563 0.132
O 0.981 0.831 0.418
O 0.265 0.556 0.560
O 0.598 0.591 0.416
O 0.598 0.404 0.584
O 0.028 0.347 0.536
O 0.585 0.854 0.860
O 0.074 0.144 0.149
O 0.049 0.868 0.144
O 0.524 0.849 0.128
O 0.045 0.145 0.876
O 0.533 0.127 0.857
O 0.536 0.665 0.681
O 0.018 0.537 0.359
O 0.771 0.030 0.039
O 0.271 0.967 0.967
O 0.843 0.611 0.620
O 0.288 0.369 0.359
Ta has 5 or 6 O at 1.79–2.22 Å, not counting any longer bonds; Se has 3 or 4 O at 1.58–1.70 Å; O–O contacts of 1.20–1.21 Å.
Volume 14.21 Å³/atom. Energy +15.2 meV/atom.
By those neighbours, the Ta polyhedra share corners with one another and form chains; no two Se share an anion. All the bonds between cations and anions together form isolated groups and a three-dimensional network.

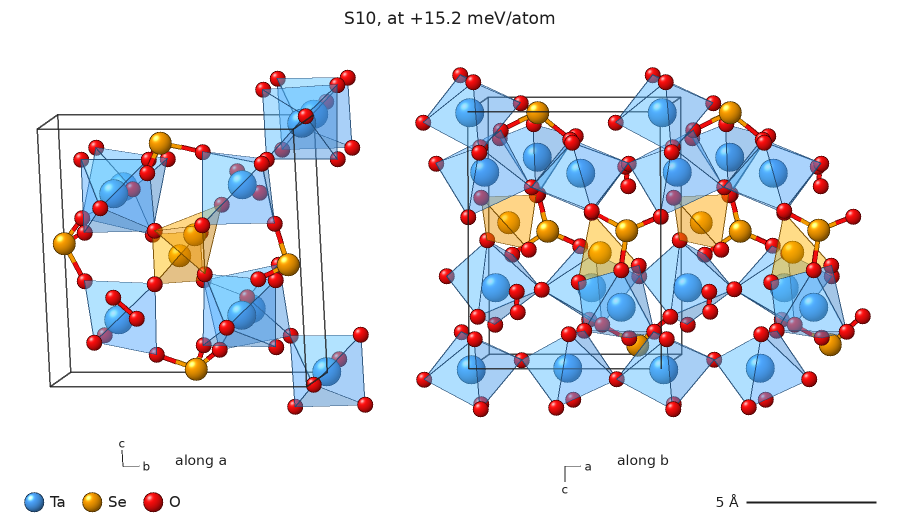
S10, at +15.2 meV/atom, seen along a (left) and along b (right), with its conventional cell outlined. Polyhedra are drawn round Ta and Se where four to nine neighbours enclose it.

S11, with 52 atoms in the cell that was calculated:
P1; a 7.806, b 9.588, c 9.597, α 95.9, β 90.4, γ 90.5
Ta 0.280 0.212 0.204
Ta 0.770 0.774 0.775
Ta 0.040 0.247 0.717
Ta 0.538 0.252 0.725
Ta 0.040 0.722 0.246
Ta 0.538 0.730 0.250
Ta 0.527 0.023 0.017
Ta 0.005 0.025 0.022
Se 0.128 0.465 0.461
Se 0.607 0.567 0.564
Se 0.376 0.493 0.994
Se 0.885 0.963 0.486
Se 0.375 0.999 0.486
Se 0.886 0.488 0.964
O 0.257 0.842 0.748
O 0.753 0.335 0.305
O 0.760 0.224 0.354
O 0.258 0.758 0.833
O 0.515 0.179 0.158
O 0.950 0.866 0.871
O 0.297 0.076 0.349
O 0.781 0.609 0.884
O 0.284 0.363 0.074
O 0.786 0.891 0.617
O 0.020 0.591 0.069
O 0.513 0.880 0.410
O 0.020 0.076 0.579
O 0.513 0.407 0.880
O 0.776 0.727 0.256
O 0.275 0.700 0.260
O 0.776 0.258 0.725
O 0.275 0.264 0.695
O 0.032 0.433 0.840
O 0.528 0.117 0.550
O 0.529 0.555 0.113
O 0.032 0.838 0.435
O 0.229 0.573 0.568
O 0.549 0.586 0.404
O 0.553 0.407 0.582
O 0.004 0.355 0.535
O 0.603 0.869 0.871
O 0.045 0.181 0.169
O 0.037 0.879 0.148
O 0.509 0.861 0.125
O 0.038 0.142 0.869
O 0.505 0.120 0.850
O 0.526 0.682 0.682
O 0.006 0.536 0.348
O 0.772 0.050 0.046
O 0.274 0.045 0.043
O 0.811 0.605 0.599
O 0.265 0.363 0.362
Ta has 6 O at 1.80–2.24 Å; Se has 3 or 4 O at 1.59–1.70 Å; O–O contacts of 1.20 Å.
Volume 13.74 Å³/atom. Energy +15.9 meV/atom.
By those neighbours, the Ta polyhedra share corners and edges with one another and form chains; no two Se share an anion. All the bonds between cations and anions together form isolated groups and a three-dimensional network.

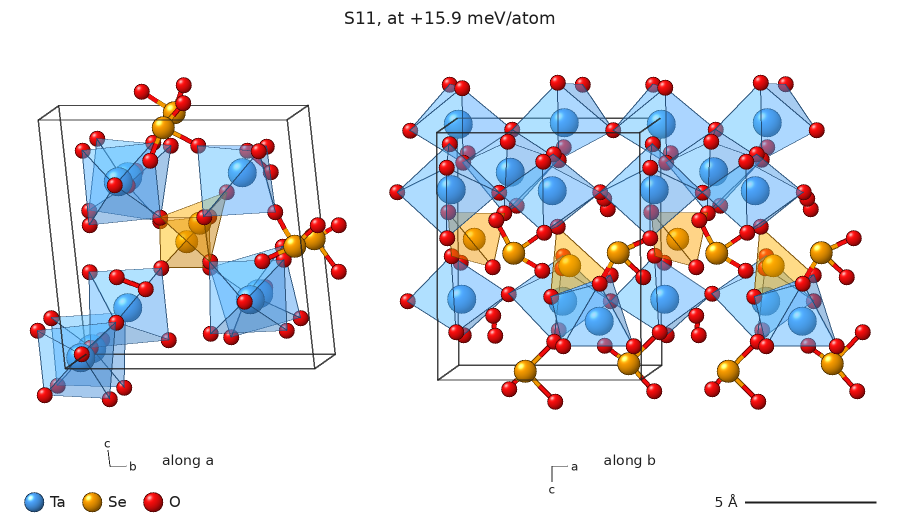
S11, at +15.9 meV/atom, seen along a (left) and along b (right), with its conventional cell outlined. Polyhedra are drawn round Ta and Se where four to nine neighbours enclose it.

S12, with 26 atoms in the cell that was calculated:
P1; a 6.938, b 7.147, c 8.339, α 93.0, β 105.5, γ 116.5
Ta 0.373 0.189 0.827
Ta 0.856 0.007 0.894
Ta 0.635 0.539 0.543
Ta 0.839 0.602 0.171
Se 0.382 0.967 0.472
Se 0.091 0.280 0.316
Se 0.115 0.650 0.867
O 0.342 0.643 0.877
O 0.095 0.193 0.808
O 0.990 0.532 0.001
O 0.925 0.394 0.287
O 0.637 0.089 0.857
O 0.345 0.513 0.396
O 0.084 0.214 0.117
O 0.161 0.849 0.290
O 0.756 0.638 0.363
O 0.793 0.792 0.034
O 0.924 0.530 0.674
O 0.541 0.981 0.162
O 0.238 0.973 0.605
O 0.158 0.899 0.906
O 0.498 0.221 0.435
O 0.645 0.936 0.280
O 0.556 0.358 0.047
O 0.725 0.798 0.679
O 0.494 0.398 0.712
Ta has 5 or 6 O at 1.82–2.21 Å, not counting any longer bonds; Se has 3 or 4 O at 1.58–1.72 Å; O–O contacts of 1.21 Å.
Volume 13.43 Å³/atom. Energy +16.8 meV/atom.
By those neighbours, the Ta polyhedra share corners with one another and form a three-dimensional network; no two Se share an anion. All the bonds between cations and anions together form isolated groups and a three-dimensional network.

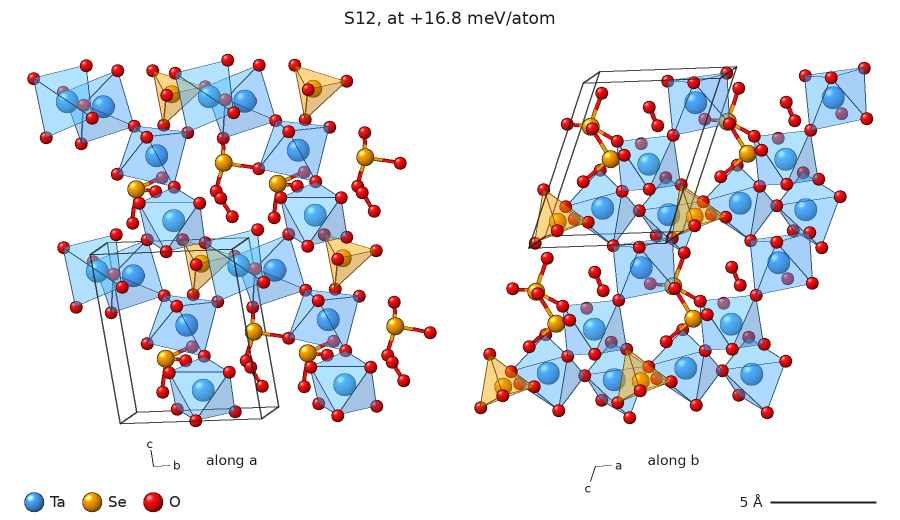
S12, at +16.8 meV/atom, seen along a (left) and along b (right), with its conventional cell outlined. Polyhedra are drawn round Ta and Se where four to nine neighbours enclose it.

S13, with 26 atoms in the cell that was calculated:
P1; a 6.786, b 7.409, c 7.802, α 81.7, β 87.8, γ 67.0
Ta 0.730 0.778 0.813
Ta 0.125 0.979 0.913
Ta 0.127 0.383 0.568
Ta 0.810 0.384 0.179
Se 0.657 0.158 0.513
Se 0.331 0.740 0.347
Se 0.429 0.501 0.841
O 0.201 0.685 0.858
O 0.856 0.950 0.873
O 0.549 0.391 0.026
O 0.558 0.543 0.313
O 0.439 0.900 0.872
O 0.186 0.629 0.460
O 0.208 0.807 0.150
O 0.776 0.144 0.319
O 0.982 0.389 0.362
O 0.006 0.196 0.042
O 0.582 0.579 0.712
O 0.435 0.089 0.150
O 0.703 0.915 0.568
O 0.371 0.335 0.761
O 0.399 0.231 0.452
O 0.592 0.941 0.189
O 0.811 0.603 0.028
O 0.096 0.152 0.697
O 0.941 0.561 0.699
Ta has 6 O at 1.84–2.31 Å; Se has 3 or 4 O at 1.63–1.70 Å; O–O contacts of 1.21 Å.
Volume 13.74 Å³/atom. Energy +17.0 meV/atom.
By those neighbours, the Ta polyhedra share corners with one another and form a three-dimensional network; no two Se share an anion. All the bonds between cations and anions together form isolated groups and a three-dimensional network.

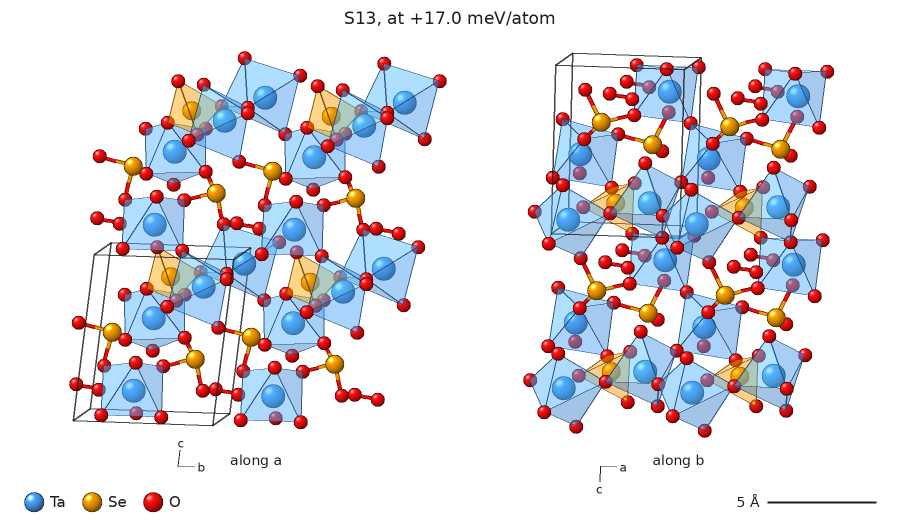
S13, at +17.0 meV/atom, seen along a (left) and along b (right), with its conventional cell outlined. Polyhedra are drawn round Ta and Se where four to nine neighbours enclose it.

S14, with 52 atoms in the cell that was calculated:
P21; a 6.160, b 10.181, c 10.960, α 90.0, β 91.4, γ 90.0
Ta 2a 0.881 0.182 0.552
Ta 2a 0.619 0.851 0.567
Ta 2a 0.151 0.344 0.111
Ta 2a 0.348 0.656 0.973
Se 2a 0.749 0.516 0.260
Se 2a 0.131 0.856 0.176
Se 2a 0.625 0.057 0.327
O 2a 0.390 0.144 0.770
O 2a 0.105 0.979 0.860
O 2a 0.094 0.032 0.616
O 2a 0.392 0.882 0.712
O 2a 0.797 0.840 0.726
O 2a 0.913 0.232 0.729
O 2a 0.674 0.032 0.573
O 2a 0.373 0.544 0.822
O 2a 0.312 0.508 0.067
O 2a 0.086 0.716 0.909
O 2a 0.377 0.228 0.065
O 2a 0.336 0.799 0.487
O 2a 0.869 0.771 0.500
O 2a 0.609 0.905 0.370
O 2a 0.340 0.802 0.096
O 2a 0.138 0.618 0.628
O 2a 0.816 0.489 0.756
O 2a 0.427 0.150 0.369
O 2a 0.920 0.863 0.085
Ta has 5 to 7 O at 1.80–2.22 Å; Se has 4 O at 1.58–1.66 Å.
Volume 13.21 Å³/atom. Energy +17.1 meV/atom.
By those neighbours, the Ta polyhedra share corners with one another and form a three-dimensional network; no two Se share an anion. All the bonds between cations and anions together form a three-dimensional network.

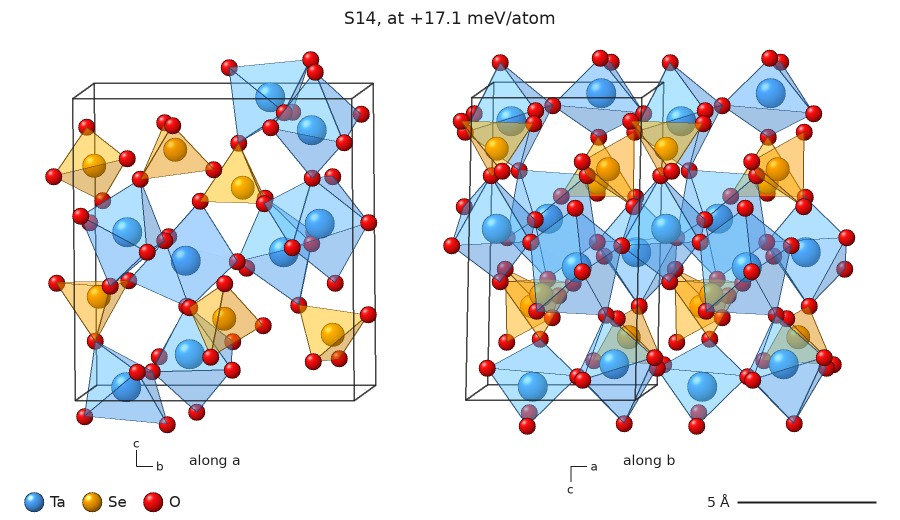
S14, at +17.1 meV/atom, seen along a (left) and along b (right), with its conventional cell outlined. Polyhedra are drawn round Ta and Se.

S15, with 52 atoms in the cell that was calculated:
P21; a 6.107, b 10.413, c 10.615, α 90.0, β 93.1, γ 90.0
Ta 2a 0.878 0.179 0.052
Ta 2a 0.629 0.852 0.066
Ta 2a 0.137 0.335 0.603
Ta 2a 0.373 0.652 0.502
Se 2a 0.731 0.513 0.744
Se 2a 0.144 0.858 0.685
Se 2a 0.616 0.063 0.816
O 2a 0.409 0.138 0.307
O 2a 0.124 0.971 0.375
O 2a 0.124 0.045 0.126
O 2a 0.412 0.887 0.219
O 2a 0.822 0.835 0.225
O 2a 0.904 0.223 0.237
O 2a 0.690 0.030 0.077
O 2a 0.389 0.548 0.337
O 2a 0.300 0.497 0.573
O 2a 0.107 0.712 0.430
O 2a 0.361 0.224 0.558
O 2a 0.341 0.796 0.983
O 2a 0.868 0.772 0.993
O 2a 0.608 0.915 0.865
O 2a 0.359 0.818 0.605
O 2a 0.144 0.625 0.134
O 2a 0.817 0.479 0.227
O 2a 0.423 0.157 0.862
O 2a 0.930 0.877 0.590
Ta has 5 to 7 O at 1.82–2.23 Å; Se has 4 O at 1.58–1.67 Å.
Volume 12.96 Å³/atom. Energy +18.1 meV/atom.
By those neighbours, the Ta polyhedra share corners with one another and form a three-dimensional network; no two Se share an anion. All the bonds between cations and anions together form a three-dimensional network.

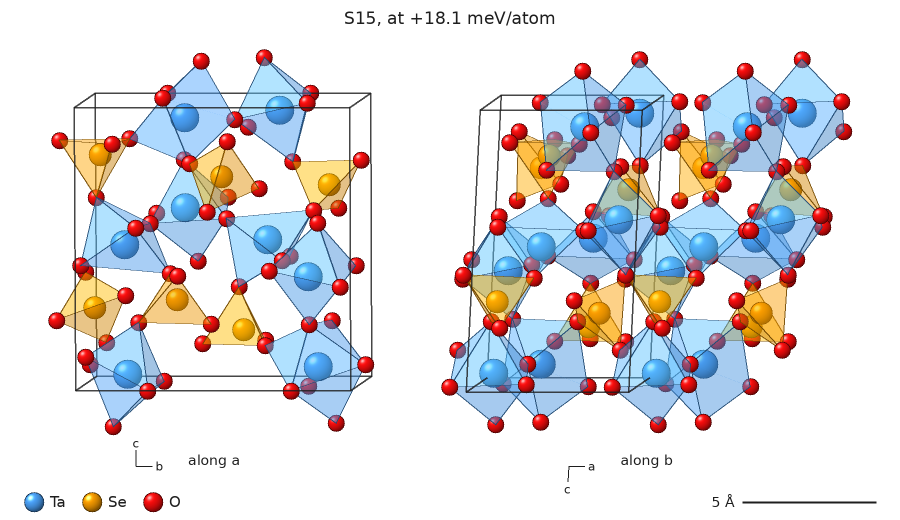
S15, at +18.1 meV/atom, seen along a (left) and along b (right), with its conventional cell outlined. Polyhedra are drawn round Ta and Se.

S16, with 26 atoms in the cell that was calculated:
P1; a 7.095, b 7.306, c 8.146, α 73.8, β 77.4, γ 62.1
Ta 0.746 0.839 0.857
Ta 0.160 0.019 0.894
Ta 0.895 0.478 0.557
Ta 0.771 0.374 0.185
Se 0.602 0.021 0.456
Se 0.252 0.709 0.321
Se 0.452 0.507 0.821
O 0.365 0.766 0.765
O 0.928 0.943 0.889
O 0.578 0.408 0.993
O 0.486 0.490 0.323
O 0.259 0.449 0.833
O 0.106 0.571 0.420
O 0.211 0.772 0.115
O 0.754 0.089 0.281
O 0.897 0.354 0.370
O 0.009 0.212 0.038
O 0.636 0.416 0.661
O 0.279 0.287 0.186
O 0.744 0.997 0.608
O 0.448 0.998 0.895
O 0.675 0.768 0.442
O 0.353 0.096 0.211
O 0.755 0.643 0.072
O 0.095 0.213 0.681
O 0.841 0.608 0.745
Ta has 5 or 6 O at 1.85–2.18 Å; Se has 3 or 4 O at 1.59–1.71 Å; O–O contacts of 1.21 Å.
Volume 13.71 Å³/atom. Energy +18.1 meV/atom.
By those neighbours, the Ta polyhedra share corners with one another and form a three-dimensional network; no two Se share an anion. All the bonds between cations and anions together form isolated groups and a three-dimensional network.

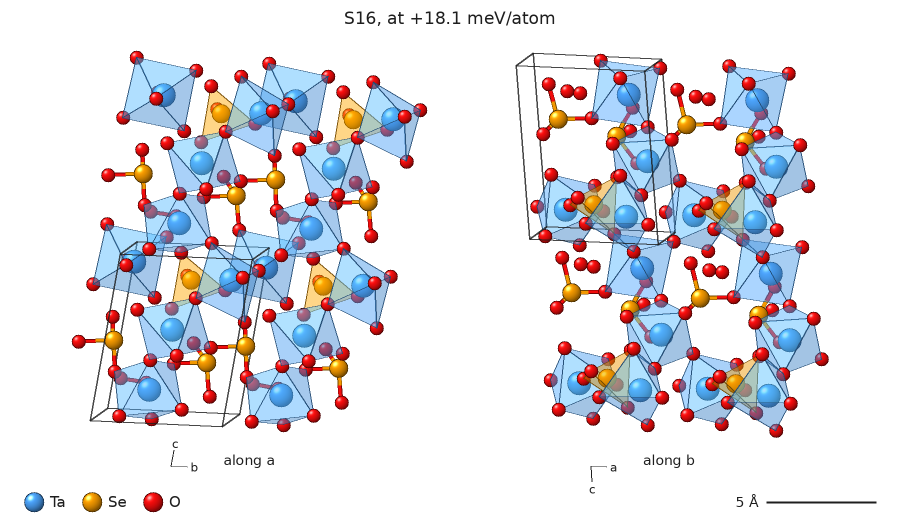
S16, at +18.1 meV/atom, seen along a (left) and along b (right), with its conventional cell outlined. Polyhedra are drawn round Ta and Se where four to nine neighbours enclose it.

S17, with 26 atoms in the cell that was calculated:
P1; a 6.817, b 7.244, c 8.277, α 105.2, β 92.9, γ 114.7
Ta 0.162 0.327 0.840
Ta 0.150 0.633 0.549
Ta 0.566 0.109 0.875
Ta 0.257 0.808 0.160
Se 0.331 0.249 0.474
Se 0.804 0.155 0.275
Se 0.902 0.823 0.878
O 0.849 0.221 0.807
O 0.084 0.073 0.945
O 0.367 0.925 0.989
O 0.550 0.974 0.299
O 0.659 0.808 0.871
O 0.846 0.362 0.448
O 0.745 0.242 0.119
O 0.208 0.070 0.281
O 0.135 0.709 0.351
O 0.944 0.709 0.015
O 0.397 0.901 0.660
O 0.646 0.599 0.256
O 0.140 0.145 0.590
O 0.454 0.300 0.870
O 0.276 0.446 0.432
O 0.722 0.725 0.398
O 0.244 0.534 0.060
O 0.932 0.710 0.687
O 0.208 0.535 0.739
Ta has 5 or 6 O at 1.83–2.13 Å, not counting any longer bonds; Se has 3 or 4 O at 1.61–1.74 Å; O–O contacts of 1.21 Å.
Volume 13.55 Å³/atom. Energy +18.6 meV/atom.
By those neighbours, the Ta polyhedra share corners with one another and form a three-dimensional network; no two Se share an anion. All the bonds between cations and anions together form isolated groups and a three-dimensional network.

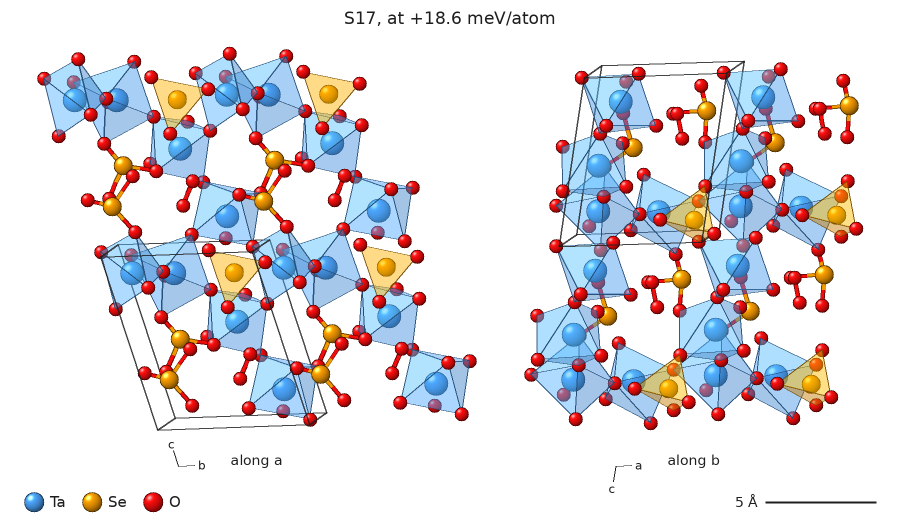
S17, at +18.6 meV/atom, seen along a (left) and along b (right), with its conventional cell outlined. Polyhedra are drawn round Ta and Se where four to nine neighbours enclose it.

S18, with 52 atoms in the cell that was calculated:
P1; a 7.606, b 9.742, c 9.755, α 94.2, β 90.0, γ 90.0
Ta 0.295 0.193 0.199
Ta 0.778 0.766 0.773
Ta 0.053 0.239 0.720
Ta 0.552 0.243 0.721
Ta 0.053 0.713 0.245
Ta 0.551 0.713 0.250
Ta 0.561 0.011 0.018
Ta 0.044 0.999 0.007
Se 0.165 0.450 0.456
Se 0.649 0.556 0.563
Se 0.307 0.454 0.947
Se 0.808 0.006 0.510
Se 0.307 0.941 0.460
Se 0.807 0.502 0.014
O 0.267 0.811 0.732
O 0.790 0.335 0.259
O 0.791 0.250 0.342
O 0.267 0.727 0.816
O 0.537 0.156 0.163
O 0.963 0.855 0.861
O 0.298 0.056 0.340
O 0.792 0.604 0.883
O 0.299 0.334 0.062
O 0.793 0.874 0.610
O 0.991 0.569 0.092
O 0.489 0.849 0.410
O 0.991 0.085 0.578
O 0.138 0.403 0.842
O 0.820 0.748 0.286
O 0.318 0.658 0.231
O 0.489 0.404 0.855
O 0.319 0.223 0.666
O 0.820 0.281 0.754
O 0.637 0.104 0.572
O 0.637 0.563 0.113
O 0.137 0.836 0.409
O 0.288 0.546 0.552
O 0.608 0.574 0.402
O 0.606 0.394 0.580
O 0.037 0.350 0.540
O 0.604 0.860 0.866
O 0.061 0.150 0.156
O 0.084 0.845 0.120
O 0.547 0.852 0.132
O 0.081 0.114 0.853
O 0.551 0.126 0.861
O 0.548 0.665 0.672
O 0.035 0.534 0.358
O 0.805 0.029 0.041
O 0.303 0.030 0.036
O 0.852 0.601 0.610
O 0.282 0.343 0.348
Ta has 6 O at 1.81–2.25 Å; Se has 3 or 4 O at 1.58–1.70 Å; O–O contacts of 1.20 Å.
Volume 13.86 Å³/atom. Energy +19.2 meV/atom.
By those neighbours, the Ta polyhedra share corners and edges with one another and form chains; no two Se share an anion. All the bonds between cations and anions together form isolated groups and a three-dimensional network.

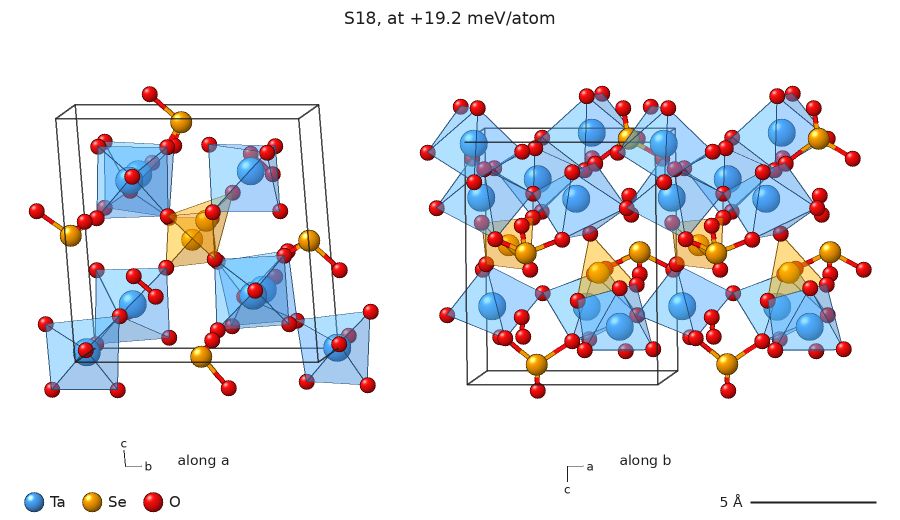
S18, at +19.2 meV/atom, seen along a (left) and along b (right), with its conventional cell outlined. Polyhedra are drawn round Ta and Se where four to nine neighbours enclose it.

S19, with 52 atoms in the cell that was calculated:
P1; a 7.693, b 9.714, c 9.724, α 95.7, β 90.4, γ 90.4
Ta 0.715 0.774 0.774
Ta 0.232 0.236 0.237
Ta 0.965 0.279 0.756
Ta 0.466 0.269 0.746
Ta 0.966 0.755 0.279
Ta 0.467 0.744 0.269
Ta 0.494 0.001 0.001
Ta 0.998 0.994 0.995
Se 0.882 0.532 0.533
Se 0.392 0.442 0.442
Se 0.620 0.996 0.503
Se 0.113 0.515 0.040
Se 0.620 0.504 0.996
Se 0.113 0.039 0.516
O 0.755 0.271 0.186
O 0.239 0.768 0.672
O 0.242 0.678 0.749
O 0.754 0.188 0.270
O 0.515 0.854 0.848
O 0.051 0.139 0.144
O 0.700 0.635 0.912
O 0.211 0.127 0.397
O 0.704 0.905 0.627
O 0.210 0.389 0.120
O 0.988 0.927 0.412
O 0.493 0.588 0.119
O 0.986 0.417 0.925
O 0.494 0.114 0.595
O 0.222 0.727 0.274
O 0.724 0.740 0.306
O 0.221 0.270 0.731
O 0.723 0.307 0.739
O 0.955 0.153 0.572
O 0.458 0.442 0.885
O 0.458 0.888 0.438
O 0.957 0.569 0.156
O 0.784 0.425 0.425
O 0.453 0.599 0.423
O 0.447 0.420 0.598
O 0.002 0.464 0.648
O 0.403 0.140 0.145
O 0.919 0.844 0.843
O 0.968 0.854 0.129
O 0.477 0.872 0.145
O 0.963 0.132 0.860
O 0.482 0.151 0.879
O 0.473 0.326 0.327
O 0.997 0.651 0.468
O 0.227 0.964 0.961
O 0.729 0.018 0.022
O 0.185 0.407 0.401
O 0.730 0.622 0.629
Ta has 5 or 6 O at 1.80–2.22 Å, not counting any longer bonds; Se has 3 or 4 O at 1.58–1.70 Å; O–O contacts of 1.20–1.21 Å.
Volume 13.90 Å³/atom. Energy +19.4 meV/atom.
By those neighbours, the Ta polyhedra share corners with one another and form chains; no two Se share an anion. All the bonds between cations and anions together form isolated groups and a three-dimensional network.

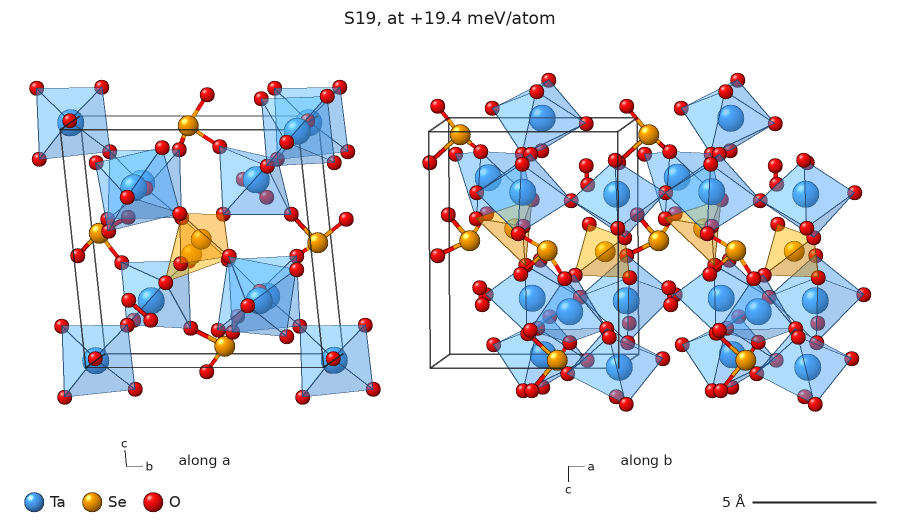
S19, at +19.4 meV/atom, seen along a (left) and along b (right), with its conventional cell outlined. Polyhedra are drawn round Ta and Se where four to nine neighbours enclose it.

S20, with 52 atoms in the cell that was calculated:
P1; a 7.553, b 9.768, c 9.925, α 93.8, β 90.5, γ 90.5
Ta 0.710 0.792 0.768
Ta 0.230 0.225 0.247
Ta 0.952 0.288 0.771
Ta 0.453 0.283 0.753
Ta 0.954 0.736 0.269
Ta 0.453 0.731 0.251
Ta 0.480 0.007 0.000
Ta 0.983 0.999 0.009
Se 0.869 0.534 0.540
Se 0.379 0.437 0.440
Se 0.715 0.065 0.540
Se 0.107 0.510 0.050
Se 0.608 0.508 0.979
Se 0.222 0.962 0.474
O 0.758 0.295 0.175
O 0.276 0.704 0.681
O 0.217 0.689 0.791
O 0.756 0.214 0.262
O 0.517 0.888 0.833
O 0.047 0.118 0.167
O 0.663 0.651 0.902
O 0.231 0.118 0.411
O 0.727 0.914 0.614
O 0.184 0.373 0.126
O 0.039 0.898 0.390
O 0.496 0.574 0.116
O 0.990 0.431 0.922
O 0.533 0.136 0.614
O 0.208 0.691 0.244
O 0.707 0.737 0.305
O 0.204 0.267 0.728
O 0.708 0.337 0.764
O 0.892 0.151 0.611
O 0.427 0.452 0.885
O 0.397 0.883 0.397
O 0.930 0.558 0.150
O 0.759 0.427 0.445
O 0.434 0.594 0.415
O 0.432 0.421 0.596
O 0.996 0.466 0.651
O 0.402 0.134 0.153
O 0.905 0.860 0.851
O 0.950 0.843 0.124
O 0.463 0.853 0.120
O 0.949 0.151 0.889
O 0.466 0.166 0.889
O 0.468 0.325 0.332
O 0.993 0.640 0.458
O 0.215 0.970 0.965
O 0.717 0.025 0.035
O 0.171 0.391 0.402
O 0.731 0.638 0.630
Ta has 5 or 6 O at 1.79–2.22 Å, not counting any longer bonds; Se has 3 or 4 O at 1.59–1.72 Å; O–O contacts of 1.20–1.21 Å.
Volume 14.05 Å³/atom. Energy +19.7 meV/atom.
By those neighbours, the Ta polyhedra share corners with one another and form chains; no two Se share an anion. All the bonds between cations and anions together form isolated groups and a three-dimensional network.

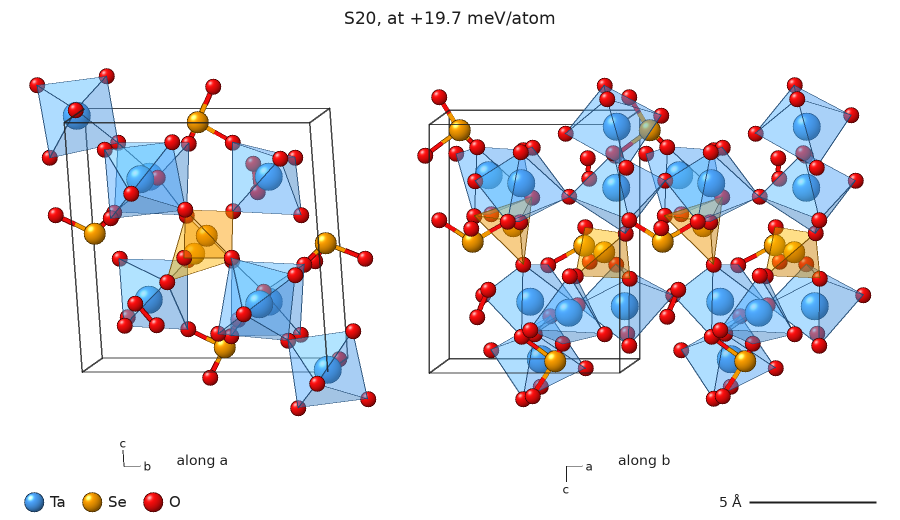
S20, at +19.7 meV/atom, seen along a (left) and along b (right), with its conventional cell outlined. Polyhedra are drawn round Ta and Se where four to nine neighbours enclose it.

S21, with 52 atoms in the cell that was calculated:
P1; a 7.479, b 8.263, c 12.044, α 81.6, β 89.9, γ 75.7
Ta 0.865 0.144 0.569
Ta 0.370 0.137 0.505
Ta 0.845 0.433 0.774
Ta 0.024 0.803 0.805
Ta 0.366 0.142 0.068
Ta 0.883 0.093 0.014
Ta 0.352 0.452 0.260
Ta 0.532 0.817 0.313
Se 0.882 0.551 0.487
Se 0.915 0.677 0.143
Se 0.785 0.160 0.286
Se 0.364 0.547 0.975
Se 0.413 0.628 0.648
Se 0.287 0.135 0.785
O 0.900 0.189 0.173
O 0.631 0.118 0.517
O 0.200 0.974 0.796
O 0.241 0.660 0.745
O 0.128 0.137 0.559
O 0.094 0.571 0.236
O 0.943 0.872 0.131
O 0.693 0.715 0.456
O 0.906 0.628 0.827
O 0.393 0.966 0.415
O 0.134 0.316 0.771
O 0.084 0.808 0.377
O 0.786 0.389 0.486
O 0.931 0.127 0.392
O 0.900 0.559 0.625
O 0.105 0.798 0.477
O 0.920 0.925 0.665
O 0.303 0.336 0.406
O 0.822 0.251 0.695
O 0.426 0.120 0.679
O 0.138 0.096 0.023
O 0.694 0.001 0.292
O 0.747 0.681 0.237
O 0.623 0.133 0.053
O 0.382 0.471 0.594
O 0.588 0.536 0.755
O 0.174 0.709 0.958
O 0.417 0.642 0.321
O 0.884 0.959 0.901
O 0.628 0.337 0.289
O 0.577 0.799 0.879
O 0.263 0.385 0.986
O 0.426 0.119 0.892
O 0.416 0.556 0.112
O 0.597 0.787 0.980
O 0.421 0.936 0.175
O 0.832 0.310 0.918
O 0.329 0.263 0.192
Ta has 5 or 6 O at 1.84–2.20 Å, not counting any longer bonds; Se has 3 or 4 O at 1.60–1.78 Å; O–O contacts of 1.21 Å.
Volume 13.71 Å³/atom. Energy +19.7 meV/atom.

S22, with 26 atoms in the cell that was calculated:
P1; a 6.618, b 7.224, c 8.094, α 92.4, β 103.9, γ 108.4
Ta 0.413 0.206 0.837
Ta 0.893 0.005 0.904
Ta 0.579 0.595 0.554
Ta 0.802 0.600 0.167
Se 0.166 0.818 0.512
Se 0.073 0.262 0.330
Se 0.035 0.498 0.810
O 0.071 0.279 0.801
O 0.195 0.019 0.915
O 0.954 0.523 0.981
O 0.966 0.448 0.311
O 0.648 0.112 0.854
O 0.343 0.390 0.366
O 0.021 0.184 0.124
O 0.091 0.838 0.301
O 0.695 0.646 0.352
O 0.773 0.801 0.026
O 0.838 0.473 0.632
O 0.533 0.986 0.214
O 0.279 0.059 0.590
O 0.259 0.670 0.817
O 0.399 0.758 0.515
O 0.584 0.095 0.346
O 0.549 0.386 0.046
O 0.794 0.830 0.698
O 0.466 0.432 0.709
Ta has 5 or 6 O at 1.86–2.27 Å; Se has 3 or 4 O at 1.59–1.72 Å; O–O contacts of 1.21 Å.
Volume 13.60 Å³/atom. Energy +20.0 meV/atom.

S23, with 26 atoms in the cell that was calculated:
P1; a 7.141, b 7.358, c 7.512, α 84.9, β 75.5, γ 70.1
Ta 0.872 0.149 0.612
Ta 0.594 0.892 0.964
Ta 0.287 0.707 0.390
Ta 0.293 0.295 0.709
Se 0.091 0.653 0.029
Se 0.706 0.655 0.572
Se 0.587 0.214 0.299
O 0.569 0.291 0.669
O 0.527 0.445 0.264
O 0.847 0.440 0.496
O 0.203 0.530 0.579
O 0.472 0.706 0.547
O 0.407 0.154 0.453
O 0.397 0.050 0.856
O 0.438 0.808 0.177
O 0.141 0.623 0.234
O 0.192 0.792 0.898
O 0.793 0.819 0.474
O 0.052 0.219 0.715
O 0.813 0.139 0.344
O 0.106 0.943 0.472
O 0.182 0.425 0.954
O 0.842 0.709 0.075
O 0.673 0.658 0.801
O 0.604 0.117 0.108
O 0.809 0.979 0.791
Ta has 6 O at 1.81–2.20 Å; Se has 4 O at 1.58–1.68 Å.
Volume 13.82 Å³/atom. Energy +20.0 meV/atom.

S24, with 52 atoms in the cell that was calculated:
P1; a 7.654, b 9.605, c 9.768, α 84.7, β 89.8, γ 90.0
Ta 0.281 0.200 0.794
Ta 0.766 0.771 0.233
Ta 0.049 0.709 0.770
Ta 0.546 0.713 0.752
Ta 0.050 0.249 0.283
Ta 0.549 0.256 0.261
Ta 0.541 0.011 0.976
Ta 0.023 0.013 0.993
Se 0.137 0.460 0.544
Se 0.618 0.557 0.438
Se 0.274 0.940 0.543
Se 0.891 0.476 0.050
Se 0.384 0.492 0.993
Se 0.776 0.016 0.487
O 0.251 0.732 0.173
O 0.773 0.289 0.670
O 0.761 0.345 0.774
O 0.261 0.823 0.250
O 0.519 0.144 0.817
O 0.948 0.872 0.149
O 0.321 0.347 0.922
O 0.768 0.873 0.401
O 0.257 0.064 0.654
O 0.802 0.611 0.123
O 0.958 0.092 0.415
O 0.498 0.422 0.130
O 0.012 0.564 0.926
O 0.457 0.853 0.599
O 0.790 0.289 0.248
O 0.291 0.244 0.316
O 0.791 0.730 0.735
O 0.288 0.660 0.770
O 0.102 0.838 0.598
O 0.563 0.547 0.894
O 0.601 0.106 0.417
O 0.064 0.430 0.158
O 0.247 0.567 0.446
O 0.564 0.397 0.420
O 0.569 0.575 0.597
O 0.008 0.535 0.650
O 0.596 0.864 0.133
O 0.048 0.172 0.849
O 0.054 0.135 0.140
O 0.529 0.135 0.127
O 0.056 0.853 0.883
O 0.521 0.845 0.876
O 0.528 0.671 0.325
O 0.015 0.355 0.463
O 0.786 0.037 0.954
O 0.284 0.037 0.963
O 0.823 0.599 0.399
O 0.267 0.352 0.644
Ta has 6 O at 1.81–2.25 Å; Se has 3 or 4 O at 1.59–1.72 Å; O–O contacts of 1.20 Å.
Volume 13.75 Å³/atom. Energy +20.9 meV/atom.

The lowest state's formation energy from the elements is -1.905 eV per atom. It lies at +28.3 meV/atom against the lowest mixture of the competing phases that were tried. At 0 K in this potential, Ta4Se3O19 is unstable against decomposition into Ta2O5, Ta2Se2O9 and O2. In this potential, at 100, 200, 300, 450 and 600 K Ta4Se3O19 is unstable, and would split into Ta2O5, Ta2Se2O9 and O2 gas; at 750 and 900 K it is unstable, and would split into Ta2O5, O2 gas and SeO2 gas.
